# Charges and bonding: TlPd2Cl5, polymorph S1

The nominal charges in TlPd2Cl5 are Tl +1, Pd +2 and Cl -1.

It is one ordered structure, in space group P-1.

Bader's analysis divides space at the surfaces across which the electron density has no gradient, so that each nucleus has a basin. The basins were found in the density of all electrons, rebuilt from the projector-augmented waves, with the weights of Yu and Trinkle in critic2. The smooth valence density was then added up in them, since a grid can't resolve the cusps at the nuclei.

The cell has 16 atoms, and these vectors in Å, which fix the axes x, y and z and all fractional coordinates: a₁ = (6.4357, 0.0366, -0.0180); a₂ = (-0.7127, 6.7578, 0.0215); a₃ = (-0.8326, -2.9950, 8.7275). The density is that of r²SCAN+rVV10 in VASP at 600 eV, on a 4×4×3 mesh of k-points, and is tabulated on a grid of 96×100×144 points.

```
       N       E                     dE             d eps       ncg     rms          rms(c)
DAV:   1    -0.260599724808E+03   -0.26060E+03   -0.44327E+00  7240   0.249E+01    0.443E+00
DAV:   2    -0.260207862957E+03    0.39186E+00   -0.12502E+00  8952   0.177E+01    0.246E+00
DAV:   3    -0.260223027454E+03   -0.15164E-01   -0.19453E-01  8168   0.315E+00    0.158E+00
DAV:   4    -0.260225945292E+03   -0.29178E-02   -0.48992E-02  9904   0.224E+00    0.649E-01
DAV:   5    -0.260224266718E+03    0.16786E-02   -0.81791E-03  8152   0.116E+00    0.205E-01
DAV:   6    -0.260224247875E+03    0.18843E-04   -0.25950E-03  8984   0.304E-01    0.755E-02
DAV:   7    -0.260224266606E+03   -0.18731E-04   -0.25557E-04  8672   0.103E-01    0.377E-02
DAV:   8    -0.260224269572E+03   -0.29662E-05   -0.43556E-05  7184   0.608E-02
   1 F= -.26022427E+03 E0= -.26022427E+03  d E =-.990134-108
```

This is critic2's table, with the atoms in order of atomic number. Volumes are in bohr³, each of 0.14818 Å³. The last column has the valence electrons in each basin, and the columns cp, ncp and mult, which label the sites, aren't used. Nor are Pop and Lap, the sums of the whole density and its Laplacian, which the cusps spoil.

```
* Integrated atomic properties
# Integrable properties 1 to 4
# Id   cp   ncp   Name  Z   mult     Volume            Pop             Lap          electrons
  1    1    1      Cl   17  --   1.72735159E+02  1.73539501E+01  2.98175221E+00  7.50128524E+00
  2    2    2      Cl   17  --   1.60805049E+02  1.77285185E+01  1.85053309E+00  7.37600879E+00
  3    3    3      Cl   17  --   1.57871138E+02  1.69387562E+01 -3.87160012E-01  7.36950054E+00
  4    4    4      Cl   17  --   1.67097767E+02  1.70599896E+01 -6.55256220E-01  7.36666230E+00
  5    5    1      Cl   17  --   1.72735159E+02  1.73539501E+01  2.98175221E+00  7.50128524E+00
  6    6    4      Cl   17  --   1.67097767E+02  1.70599896E+01 -6.55256220E-01  7.36666230E+00
  7    7    5      Cl   17  --   1.86252345E+02  1.74746481E+01  4.02894262E-02  7.50062653E+00
  8    8    5      Cl   17  --   1.86252345E+02  1.74746481E+01  4.02894263E-02  7.50062653E+00
  9    9    2      Cl   17  --   1.60805049E+02  1.77285185E+01  1.85053309E+00  7.37600879E+00
  10   10   3      Cl   17  --   1.57871138E+02  1.69387562E+01 -3.87160012E-01  7.36950054E+00
  11   11   6      Pd   46  --   1.12129521E+02  4.38123827E+01 -3.43783302E-01  1.73206873E+01
  12   12   6      Pd   46  --   1.12129521E+02  4.38123827E+01 -3.43783302E-01  1.73206873E+01
  13   13   7      Pd   46  --   1.22451331E+02  4.47853807E+01 -1.26276566E+00  1.73297570E+01
  14   14   7      Pd   46  --   1.22451331E+02  4.47853807E+01 -1.26276566E+00  1.73297570E+01
  15   15   8      Tl   81  --   2.03080722E+02  7.54002995E+01 -2.22360952E+00  1.42354712E+01
  16   16   8      Tl   81  --   2.03080722E+02  7.54002995E+01 -2.22360952E+00  1.42354712E+01
------------------------------------------------------------------------------------------------
  Sum                            2.56484606E+03  5.01107851E+02 -1.48636659E-12  1.71999998E+02
```

critic2 took 4.8 s, reading the grids included, with 16 threads (AMD EPYC).

The basins hold 172.000 of the cell's 172 valence electrons, and fill 380.07 of its 380.07 Å³. An atom's charge is the valence count that the calculation gives it, less the electrons N in its basin. Its radius is that of a sphere of the basin's volume.

| Site | Atoms | Fractional position | Valence | N | Charge (e) | Volume (Å³) | Radius (Å) |
| --- | --- | --- | --- | --- | --- | --- | --- |
| Tl | 2 | 0.799 0.375 0.130 | 15 | 14.236 | +0.764 | 30.09 | 1.93 |
| Pd1 | 2 | 0.446 0.147 0.670 | 18 | 17.321 | +0.679 | 16.62 | 1.58 |
| Pd2 | 2 | 0.093 0.082 0.308 | 18 | 17.330 | +0.670 | 18.15 | 1.63 |
| Cl1 | 2 | 0.888 0.840 0.101 | 7 | 7.501 | -0.501 | 25.60 | 1.83 |
| Cl2 | 2 | 0.805 0.149 0.438 | 7 | 7.376 | -0.376 | 23.83 | 1.79 |
| Cl3 | 2 | 0.388 0.025 0.183 | 7 | 7.370 | -0.370 | 23.39 | 1.77 |
| Cl4 | 2 | 0.704 0.673 0.480 | 7 | 7.367 | -0.367 | 24.76 | 1.81 |
| Cl5 | 2 | 0.331 0.550 0.197 | 7 | 7.501 | -0.501 | 27.60 | 1.87 |

For an error bar the charges were found again in r²SCAN with lighter settings: 500 eV, a 2×2×2 mesh, a grid of 80×80×120 points and no rVV10.

```
* Integrated atomic properties
# Integrable properties 1 to 4
# Id   cp   ncp   Name  Z   mult     Volume            Pop             Lap          electrons
  1    1    1      Cl   17  --   1.72693859E+02  2.01735775E+01  2.34344478E+00  7.50383676E+00
  2    2    2      Cl   17  --   1.60997258E+02  1.68249388E+01  4.54831252E-01  7.37881759E+00
  3    3    3      Cl   17  --   1.57974876E+02  2.28140488E+01  3.31962919E+00  7.37199566E+00
  4    4    4      Cl   17  --   1.66994128E+02  1.68539709E+01 -6.25146085E-01  7.36798633E+00
  5    5    1      Cl   17  --   1.72693859E+02  2.01735775E+01  2.34344478E+00  7.50383676E+00
  6    6    4      Cl   17  --   1.66994128E+02  1.68539709E+01 -6.25146085E-01  7.36798633E+00
  7    7    5      Cl   17  --   1.86111712E+02  1.70154611E+01 -2.32572620E+00  7.50198219E+00
  8    8    5      Cl   17  --   1.86111712E+02  1.70154611E+01 -2.32572620E+00  7.50198219E+00
  9    9    2      Cl   17  --   1.60997258E+02  1.68249388E+01  4.54831252E-01  7.37881759E+00
  10   10   3      Cl   17  --   1.57974876E+02  2.28140488E+01  3.31962919E+00  7.37199566E+00
  11   11   6      Pd   46  --   1.12001110E+02  4.33717375E+01 -4.04640287E-01  1.73165756E+01
  12   12   6      Pd   46  --   1.12001110E+02  4.33717375E+01 -4.04640287E-01  1.73165756E+01
  13   13   7      Pd   46  --   1.22580829E+02  4.31106051E+01  3.96433319E-01  1.73268345E+01
  14   14   7      Pd   46  --   1.22580829E+02  4.31106051E+01  3.96433319E-01  1.73268345E+01
  15   15   8      Tl   81  --   2.03069260E+02  7.82977286E+01 -3.15882597E+00  1.42319774E+01
  16   16   8      Tl   81  --   2.03069260E+02  7.82977286E+01 -3.15882597E+00  1.42319774E+01
------------------------------------------------------------------------------------------------
  Sum                            2.56484606E+03  5.16924137E+02 -5.62794256E-12  1.72000012E+02
```

critic2 took 2.0 s, reading the grids included, with 16 threads (Intel(R) Xeon(R) Processor).

Then they were found with those settings in the hybrid HSE06.

```
       N       E                     dE             d eps       ncg     rms          rms(c)
DAV:   1    -0.554829283874E+02   -0.55483E+02   -0.23482E+00  2026   0.132E+01    0.329E+00
DAV:   2    -0.555625820146E+02   -0.79654E-01   -0.49444E-01  2746   0.448E+00    0.271E+00
DAV:   3    -0.555634111790E+02   -0.82916E-03   -0.35391E-02  2338   0.102E+00    0.237E+00
DAV:   4    -0.555605981224E+02    0.28131E-02   -0.55148E-03  1926   0.664E-01    0.180E+00
DAV:   5    -0.555588530805E+02    0.17450E-02   -0.10601E-03  1018   0.420E-01    0.138E+00
DAV:   6    -0.555580148356E+02    0.83824E-03   -0.15168E-03  1144   0.262E-01    0.105E+00
DAV:   7    -0.555576430627E+02    0.37177E-03   -0.66432E-04   872   0.249E-01    0.786E-01
DAV:   8    -0.555574541110E+02    0.18895E-03   -0.55055E-04   828   0.239E-01    0.588E-01
DAV:   9    -0.555573755877E+02    0.78523E-04   -0.42658E-04   798   0.210E-01    0.440E-01
DAV:  10    -0.555573470543E+02    0.28533E-04   -0.35541E-04   770   0.195E-01    0.328E-01
DAV:  11    -0.555573446809E+02    0.23734E-05   -0.30322E-04   772   0.179E-01    0.244E-01
DAV:  12    -0.555573538010E+02   -0.91201E-05   -0.25345E-04   764   0.165E-01    0.180E-01
DAV:  13    -0.555573672847E+02   -0.13484E-04   -0.20805E-04   764   0.148E-01    0.133E-01
DAV:  14    -0.555573809200E+02   -0.13635E-04   -0.16748E-04   764   0.136E-01
   1 F= -.55557381E+02 E0= -.55557381E+02  d E =-.140820E-54
```

```
* Integrated atomic properties
# Integrable properties 1 to 4
# Id   cp   ncp   Name  Z   mult     Volume            Pop             Lap          electrons
  1    1    1      Cl   17  --   1.73048037E+02  2.01835944E+01  1.23540706E+00  7.51377385E+00
  2    2    2      Cl   17  --   1.61240142E+02  1.68334411E+01  4.54724828E-01  7.38733478E+00
  3    3    3      Cl   17  --   1.58102991E+02  2.28233946E+01  3.36504262E+00  7.38141699E+00
  4    4    4      Cl   17  --   1.67168262E+02  1.68629266E+01 -5.82578299E-01  7.37704388E+00
  5    5    1      Cl   17  --   1.73048039E+02  2.01835943E+01  1.23544076E+00  7.51377388E+00
  6    6    4      Cl   17  --   1.67168259E+02  1.68629266E+01 -5.82578731E-01  7.37704391E+00
  7    7    5      Cl   17  --   1.86637707E+02  1.70277854E+01 -2.04887785E+00  7.51426566E+00
  8    8    5      Cl   17  --   1.86637707E+02  1.70277854E+01 -2.04887910E+00  7.51426573E+00
  9    9    2      Cl   17  --   1.61240143E+02  1.68334412E+01  4.54723787E-01  7.38733481E+00
  10   10   3      Cl   17  --   1.58102995E+02  2.28233947E+01  3.36504704E+00  7.38141707E+00
  11   11   6      Pd   46  --   1.11782353E+02  4.33627023E+01 -4.79158447E-01  1.73070000E+01
  12   12   6      Pd   46  --   1.11782359E+02  4.33627029E+01 -4.79157289E-01  1.73070002E+01
  13   13   7      Pd   46  --   1.22051384E+02  4.30978960E+01  7.26015499E-01  1.73139477E+01
  14   14   7      Pd   46  --   1.22051381E+02  4.30978958E+01  7.26016906E-01  1.73139477E+01
  15   15   8      Tl   81  --   2.02392138E+02  7.82698926E+01 -2.67058649E+00  1.42052229E+01
  16   16   8      Tl   81  --   2.02392166E+02  7.82698999E+01 -2.67060228E+00  1.42052232E+01
------------------------------------------------------------------------------------------------
  Sum                            2.56484606E+03  5.16923274E+02 -3.81650267E-12  1.72000012E+02
```

The error bar is the root of the sum of the squares of the two changes in each element's mean. It covers the settings and the choice between these two functionals, and not the choice of how to divide space.

| Element | First run (e) | Lighter settings (e) | HSE06 (e) | ± |
| --- | --- | --- | --- | --- |
| Tl | +0.764 | +0.768 | +0.795 | 0.027 |
| Pd | +0.675 | +0.678 | +0.690 | 0.012 |
| Cl | -0.423 | -0.425 | -0.435 | 0.010 |

Hirshfeld's rule divides space otherwise. It shares the density at each point among the atoms in proportion to their free, neutral densities, and usually gives smaller charges. Here it was applied to the smooth valence density of the first run.

```
* Integrated atomic properties
# Integrable properties 1 to 4
# Id   cp   ncp   Name  Z   mult     Volume            Pop             Lap          electrons
  1    1    1      Cl   17  --   1.50953635E+02  1.70817748E+01 -3.92356454E-01  7.23029034E+00
  2    2    2      Cl   17  --   1.48467564E+02  1.75219600E+01 -2.32840109E-02  7.17138524E+00
  3    3    3      Cl   17  --   1.44072237E+02  1.67021242E+01 -9.48650475E-02  7.13478403E+00
  4    4    4      Cl   17  --   1.53910565E+02  1.68505199E+01 -3.57217704E-02  7.15901538E+00
  5    5    1      Cl   17  --   1.50953635E+02  1.70817748E+01 -3.92356454E-01  7.23029034E+00
  6    6    4      Cl   17  --   1.53910565E+02  1.68505199E+01 -3.57217704E-02  7.15901538E+00
  7    7    5      Cl   17  --   1.61199105E+02  1.72092074E+01 -4.03511893E-01  7.23633098E+00
  8    8    5      Cl   17  --   1.61199105E+02  1.72092074E+01 -4.03511893E-01  7.23633098E+00
  9    9    2      Cl   17  --   1.48467564E+02  1.75219600E+01 -2.32840109E-02  7.17138524E+00
  10   10   3      Cl   17  --   1.44072237E+02  1.67021242E+01 -9.48650475E-02  7.13478403E+00
  11   11   6      Pd   46  --   1.27333368E+02  4.41478406E+01 -2.33014493E-01  1.76525536E+01
  12   12   6      Pd   46  --   1.27333368E+02  4.41478406E+01 -2.33014493E-01  1.76525536E+01
  13   13   7      Pd   46  --   1.35435450E+02  4.51032615E+01 -2.79434286E-01  1.76439562E+01
  14   14   7      Pd   46  --   1.35435450E+02  4.51032615E+01 -2.79434286E-01  1.76439562E+01
  15   15   8      Tl   81  --   2.61051108E+02  7.59372371E+01  1.46218795E+00  1.47716832E+01
  16   16   8      Tl   81  --   2.61051108E+02  7.59372371E+01  1.46218795E+00  1.47716832E+01
------------------------------------------------------------------------------------------------
  Sum                            2.56484606E+03  5.01107851E+02  2.11690665E-11  1.71999998E+02
```

critic2 took 11.0 s, reading the grids included, with 16 threads (AMD EPYC).

| Element | Valence | Mean N | Hirshfeld charge (e) | Bader charge (e) |
| --- | --- | --- | --- | --- |
| Tl | 15 | 14.772 | +0.228 | +0.764 |
| Pd | 18 | 17.648 | +0.352 | +0.675 |
| Cl | 7 | 7.186 | -0.186 | -0.423 |

The nominal charges are oxidation states that were assumed with the composition, and not calculated, so they need not be this structure's. Against them the mean Bader charges are Tl +0.76 for +1 (76%), Pd +0.67 for +2 (34%) and Cl -0.42 for -1 (42%).

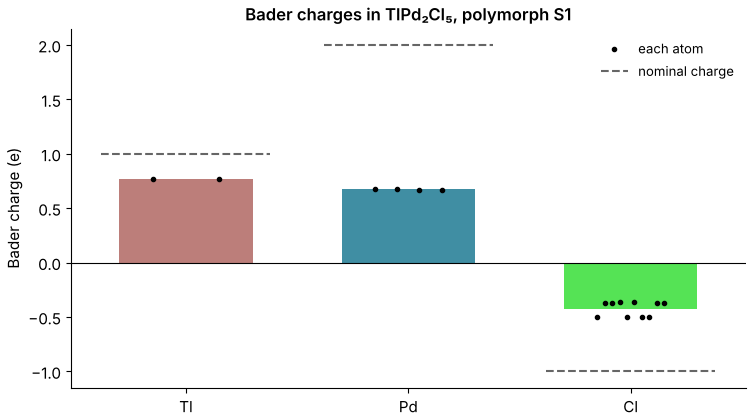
The Bader charge of each atom (dots) and each element's mean (bars), with the assumed nominal charges (dashed).

Neighbours are pairs with no third atom in the sphere that they span, and within 1.2 times either atom's nearest distance, with each distance scaled by the two covalent radii. A contact with under a fifth of the density of the densest one between the same elements is left out, as is one whose line dips twice. Along each pair's straight line the density of all electrons was interpolated, and its least value found. That lies close to the bond critical point of an unbent bond. It is low where closed shells touch, and higher where electrons are shared. Its place divides the distance into two radii.

| Pair | Distance (Å) | In the cell | Least density (e/Å³) | First radius (Å) | Second radius (Å) |
| --- | --- | --- | --- | --- | --- |
| Pd2–Cl1 | 2.295 | 2 | 0.630 | 1.10 | 1.19 |
| Pd1–Cl5 | 2.306 | 2 | 0.617 | 1.11 | 1.20 |
| Pd1–Cl3 | 2.308 | 2 | 0.606 | 1.11 | 1.20 |
| Pd2–Cl2 | 2.312 | 2 | 0.603 | 1.11 | 1.20 |
| Pd1–Cl4 | 2.319 | 2 | 0.590 | 1.11 | 1.21 |
| Pd2–Cl3 | 2.321 | 2 | 0.584 | 1.11 | 1.21 |
| Pd2–Cl4 | 2.323 | 2 | 0.583 | 1.12 | 1.21 |
| Pd1–Cl2 | 2.338 | 2 | 0.564 | 1.12 | 1.22 |
| Tl–Cl1 | 3.196 | 2 | 0.119 | 1.60 | 1.60 |
| Tl–Cl1 | 3.247 | 2 | 0.106 | 1.62 | 1.62 |
| Tl–Cl5 | 3.270 | 2 | 0.104 | 1.64 | 1.64 |
| Tl–Cl3 | 3.328 | 2 | 0.090 | 1.66 | 1.66 |
| Tl–Cl5 | 3.389 | 2 | 0.084 | 1.69 | 1.69 |
| Tl–Cl4 | 3.401 | 2 | 0.078 | 1.73 | 1.67 |
| Tl–Cl5 | 3.443 | 2 | 0.070 | 1.72 | 1.72 |
| Tl–Cl3 | 3.553 | 2 | 0.057 | 1.78 | 1.78 |
| Tl–Cl2 | 3.639 | 2 | 0.055 | 1.82 | 1.82 |
| Tl–Cl1 | 3.672 | 2 | 0.051 | 1.84 | 1.84 |
| Tl–Pd2 | 3.533 | 2 | 0.074 | 1.77 | 1.77 |
| Tl–Pd1 | 3.782 | 2 | 0.050 | 1.89 | 1.89 |
| Tl–Tl | 4.257 | 1 | 0.023 | 2.13 | 2.13 |

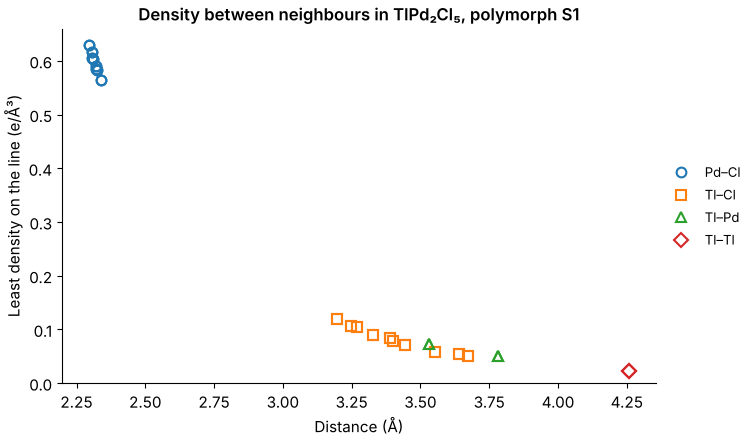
The least electron density on the straight line between each pair of neighbours, against their distance.

This is the density in e/Å³ along the densest contact of each pair of elements, against the share of the way from the first atom to the second.

| Share | Pd–Cl, 2.29 Å | Tl–Cl, 3.20 Å | Tl–Pd, 3.53 Å | Tl–Tl, 4.26 Å |
| --- | --- | --- | --- | --- |
| 0.15 | 19 | 15.3 | 11.3 | 5.83 |
| 0.20 | 11 | 5.81 | 3.81 | 1.62 |
| 0.25 | 6.03 | 2.19 | 1.37 | 0.539 |
| 0.30 | 2.96 | 0.908 | 0.568 | 0.209 |
| 0.35 | 1.5 | 0.423 | 0.268 | 0.0904 |
| 0.40 | 0.882 | 0.223 | 0.142 | 0.0445 |
| 0.45 | 0.661 | 0.14 | 0.0891 | 0.0271 |
| 0.50 | 0.637 | 0.119 | 0.0738 | 0.0227 |
| 0.55 | 0.73 | 0.143 | 0.0858 | 0.0271 |
| 0.60 | 0.917 | 0.22 | 0.132 | 0.0445 |
| 0.65 | 1.2 | 0.376 | 0.242 | 0.0904 |
| 0.70 | 1.55 | 0.665 | 0.51 | 0.209 |
| 0.75 | 1.91 | 1.14 | 1.24 | 0.539 |
| 0.80 | 2.6 | 1.75 | 3.39 | 1.62 |
| 0.85 | 7.91 | 2.48 | 9.08 | 5.83 |

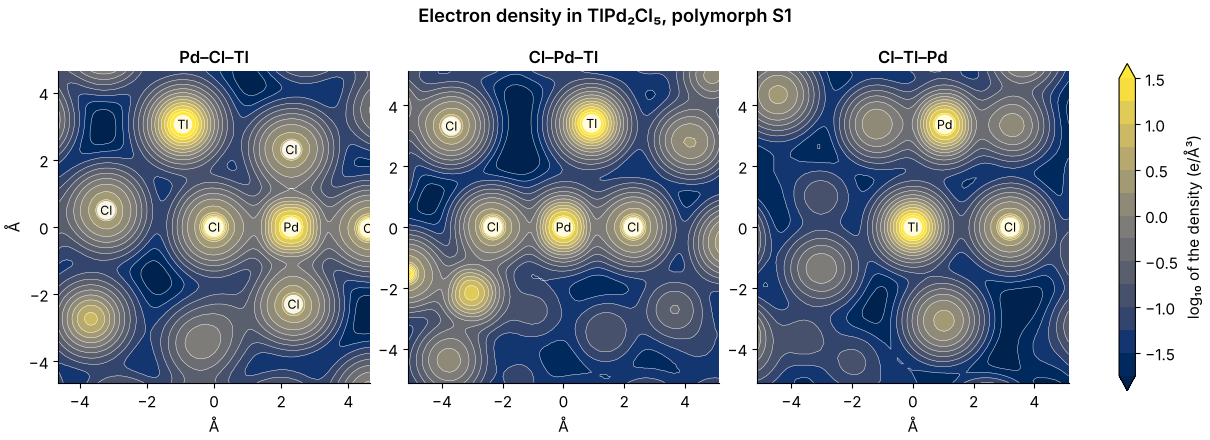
The density of all electrons in planes through Pd–Cl–Tl, Cl–Pd–Tl and Cl–Tl–Pd, with contours a quarter of a decade apart. Atoms within 0.35 Å of a plane are labelled.

The electron localisation function, ELF, is near 1 where electrons pair, 0.5 in a uniform gas, and near 0 between closed shells. It was found from the smooth valence orbitals on a grid of 40×42×56 points, so it is only qualitative near a nucleus, and means nothing inside the cores. These are its values along the same lines.

| Share | Pd–Cl | Tl–Cl | Tl–Pd | Tl–Tl |
| --- | --- | --- | --- | --- |
| 0.25 | 0.53 | 0.27 | 0.36 | 0.40 |
| 0.30 | 0.39 | 0.39 | 0.42 | 0.33 |
| 0.35 | 0.25 | 0.36 | 0.36 | 0.22 |
| 0.40 | 0.16 | 0.23 | 0.26 | 0.07 |
| 0.45 | 0.19 | 0.11 | 0.11 | 0.02 |
| 0.50 | 0.36 | 0.09 | 0.07 | 0.01 |
| 0.55 | 0.62 | 0.21 | 0.10 | 0.02 |
| 0.60 | 0.78 | 0.56 | 0.18 | 0.07 |
| 0.65 | 0.84 | 0.80 | 0.27 | 0.22 |
| 0.70 | 0.83 | 0.88 | 0.35 | 0.33 |
| 0.75 | 0.78 | 0.90 | 0.47 | 0.40 |

| Pair | Mean ELF where the density is least |
| --- | --- |
| Pd–Cl | 0.26 |
| Tl–Cl | 0.06 |
| Tl–Pd | 0.05 |
| Tl–Tl | 0.01 |

Its maxima above 0.6 that lie over 0.45 Å from every nucleus mark bonding pairs, lone pairs, or the closed outer shell of an anion or a cation. One this close to a heavy atom can lie inside its core. In a void with almost no density the function is unreliable. Those over 0.5 Å beyond the nearest atom's covalent radius aren't listed. This is the highest beside each site.

| Nearest site | ELF | Fractional position | Distance (Å) | Next nearest | Its distance (Å) |
| --- | --- | --- | --- | --- | --- |
| Cl4 | 0.92 | 0.600 0.619 0.500 | 0.80 | Pd1 | 2.58 |
| Cl3 | 0.92 | 0.350 0.952 0.107 | 0.73 | Pd2 | 2.61 |
| Cl2 | 0.92 | 0.250 0.762 0.589 | 0.82 | Pd1 | 2.64 |
| Cl5 | 0.91 | 0.625 0.548 0.786 | 0.80 | Pd1 | 2.69 |
| Cl1 | 0.91 | 0.775 0.881 0.089 | 0.81 | Pd2 | 2.67 |
| Pd2 | 0.72 | 0.825 0.881 0.679 | 0.55 | Cl4 | 1.97 |
| Pd1 | 0.72 | 0.425 0.071 0.679 | 0.55 | Cl2 | 1.97 |

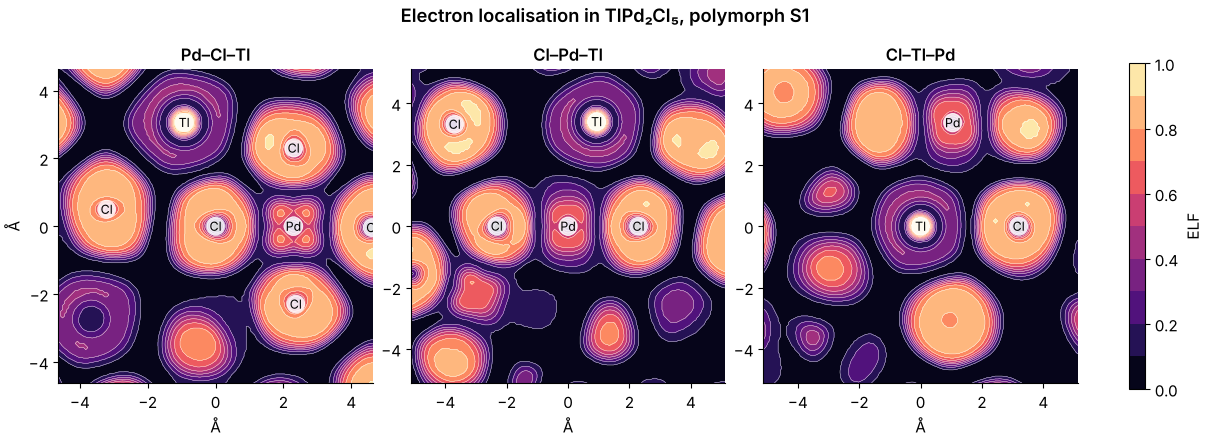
The electron localisation function of the valence electrons in planes through Pd–Cl–Tl, Cl–Pd–Tl and Cl–Tl–Pd. Atoms within 0.35 Å of a plane are labelled, and values inside their cores mean nothing. Any specks or ragged edges where the density is low are numerical noise.

VASP averages an electron's electrostatic energy in the smooth density over a small sphere round each nucleus. Between atoms of one element, a lower energy tends to bind the core electrons more tightly. It isn't a core level, which also feels exchange and correlation, and the true shape of the atom's own shells inside its sphere. So calculated core levels can split by more or less. These are VASP's values in eV, with the atoms in order of atomic number.

```
 average (electrostatic) potential at core
       1-150.5342       2-151.4500       3-151.5506       4-151.3817       5-150.5342
       6-151.3817       7-150.4385       8-150.4385       9-151.4500      10-151.5506
      11 -99.9864      12 -99.9864      13-100.0410      14-100.0410      15 -55.3385
      16 -55.3385
```

| Site | Energy at the core (eV) | Below the element's mean (eV) | Madelung potential of the Bader charges (V) | Of the nominal charges (V) |
| --- | --- | --- | --- | --- |
| Tl | -55.339 | 0.00 | -5.42 | -8.53 |
| Pd1 | -99.986 | -0.03 | -5.84 | -15.49 |
| Pd2 | -100.041 | +0.03 | -5.82 | -15.93 |
| Cl1 | -150.534 | -0.54 | +4.18 | +8.45 |
| Cl2 | -151.450 | +0.38 | +4.02 | +12.10 |
| Cl3 | -151.551 | +0.48 | +3.42 | +9.66 |
| Cl4 | -151.382 | +0.31 | +3.44 | +10.35 |
| Cl5 | -150.439 | -0.63 | +3.84 | +7.57 |

The Madelung potentials are Ewald sums over point charges at the other nuclei. A higher one binds electrons more tightly, but it leaves out the atom's own charge and the shapes of its neighbours, so it need not follow small shifts. Their energy, E = ½ Σ qV, is -1.25 eV per atom with the Bader charges and -7.47 with the nominal ones.
